# The search for the structures of In4TeCl16

The nominal charges in In4TeCl16 are In +3, Te +4 and Cl -1. A search relaxed 30331 starts, in cells of up to 63 atoms, and found 3205 distinct states, numbered from the lowest. These energies come from a learned interatomic potential, not from DFT, and are for static structures at zero pressure. They are in meV per atom above the lowest state. A structure is given by its space group, its conventional cell in Å and degrees, and one atom of each site, with its Wyckoff position and fractional coordinates. Wave vectors and meshes refer to the primitive cell that was calculated, which isn't always the one printed. An atom's neighbours are those within 1.2 times the distance of its nearest, with each distance scaled by the two atoms' covalent radii, and any within the sum of those radii.

## The course of the search

Of the states, 126 lie within 5 meV/atom of the lowest, 162 within 10, 378 within 25, 1637 within 50 and 2532 within 100. After the first search, 3 more lineages each began from starts of their own, and then all were merged. Before the merger the first search ended at +20.6 meV/atom, and the others at +12.3, 0.0 and +8.7. No start reached the lowest state directly: it came from changing or reordering another, so a lower state may well exist. Within 50 meV/atom of it, starts reached 1637 states, 1085 of them only once and 157 twice. By the Chao1 estimate about 3722 more in that range were missed.

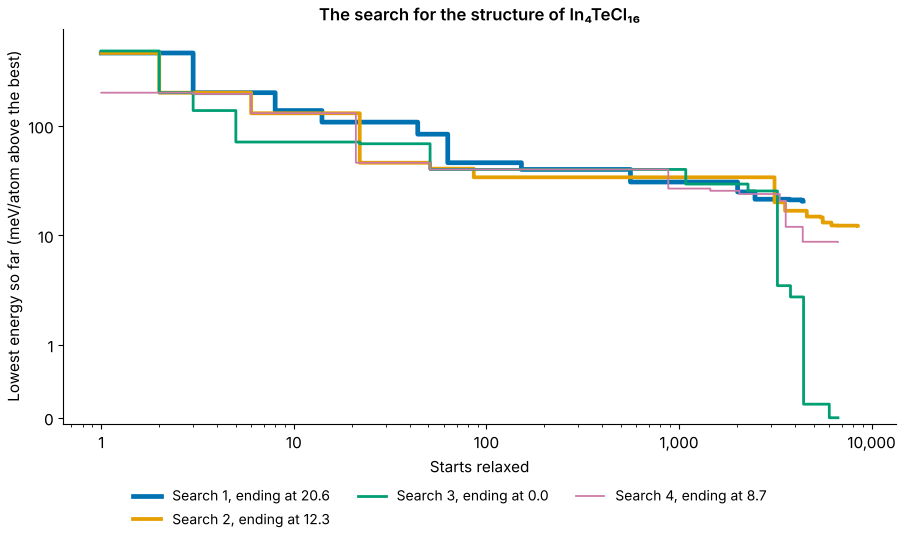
The lowest energy against the number of starts in 4 independent searches, which ended at 20.6, 12.3, 0.0 and 8.7 meV/atom above the lowest state. They were then merged, and 3,960 more starts, not shown, found nothing lower. The energy axis is linear up to 1 meV/atom and logarithmic above.

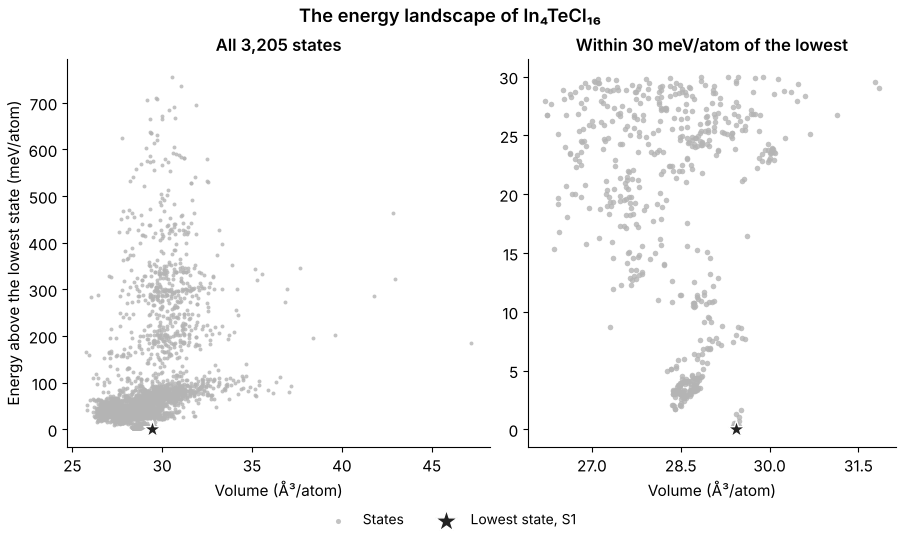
The energy and volume of the 3,205 states that the search relaxed fully, of which 564 lie within 30 meV/atom of the lowest. The lowest, S1, has space group P1 and 29.43 Å³/atom. Only the lower starts were followed to the end, so high states are under-counted.

## The low-lying structures

S1, with 42 atoms in the cell that was calculated:
P1; a 6.414, b 10.984, c 17.664, α 95.9, β 93.1, γ 90.1
In 0.714 0.545 0.510
In 0.214 0.380 0.510
In 0.593 0.100 0.844
In 0.093 0.935 0.844
In 0.212 0.045 0.510
In 0.712 0.880 0.511
In 0.594 0.435 0.845
In 0.094 0.601 0.845
Te 0.983 0.182 0.177
Te 0.483 0.964 0.176
Cl 0.879 0.376 0.429
Cl 0.380 0.521 0.428
Cl 0.428 0.957 0.925
Cl 0.928 0.458 0.927
Cl 0.877 0.023 0.429
Cl 0.377 0.873 0.431
Cl 0.928 0.106 0.925
Cl 0.462 0.281 0.927
Cl 0.155 0.337 0.254
Cl 0.313 0.811 0.097
Cl 0.782 0.957 0.091
Cl 0.686 0.188 0.264
Cl 0.726 0.255 0.762
Cl 0.226 0.754 0.763
Cl 0.047 0.902 0.591
Cl 0.547 0.051 0.591
Cl 0.844 0.700 0.428
Cl 0.345 0.198 0.428
Cl 0.051 0.551 0.590
Cl 0.549 0.402 0.591
Cl 0.258 0.079 0.764
Cl 0.757 0.929 0.764
Cl 0.429 0.605 0.927
Cl 0.961 0.781 0.927
Cl 0.081 0.227 0.592
Cl 0.582 0.725 0.592
Cl 0.758 0.579 0.764
Cl 0.258 0.430 0.764
Cl 0.652 0.834 0.254
Cl 0.181 0.984 0.262
Cl 0.281 0.160 0.090
Cl 0.811 0.309 0.099
In has 6 Cl at 2.50–2.52 Å; Te has 4 Cl at 2.30–2.51 Å.
Volume 29.43 Å³/atom. Energy 0.0 meV/atom.
By those neighbours, the In polyhedra share edges with one another and form sheets; no two Te share an anion. All the bonds between cations and anions together form isolated groups and sheets.

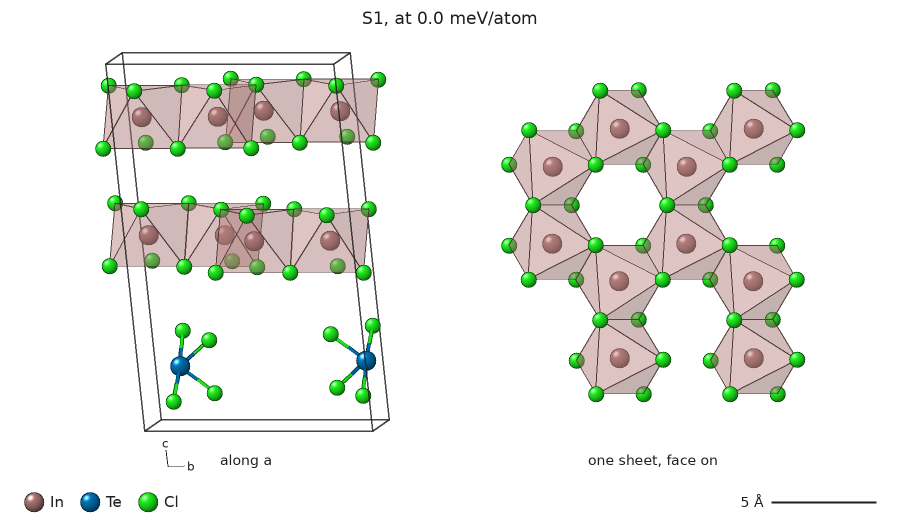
S1, at 0.0 meV/atom, seen along a (left) and as one sheet, face on (right), with its conventional cell outlined. Polyhedra are drawn round In.

S2, with 42 atoms in the cell that was calculated:
P1; a 6.420, b 10.971, c 17.686, α 84.1, β 86.0, γ 89.9
In 0.296 0.545 0.490
In 0.796 0.380 0.490
In 0.179 0.100 0.155
In 0.679 0.935 0.155
In 0.795 0.045 0.491
In 0.295 0.880 0.491
In 0.184 0.435 0.156
In 0.683 0.599 0.156
Te 0.572 0.515 0.822
Te 0.071 0.298 0.823
Cl 0.103 0.374 0.570
Cl 0.603 0.524 0.571
Cl 0.052 0.282 0.074
Cl 0.553 0.780 0.073
Cl 0.102 0.023 0.572
Cl 0.602 0.875 0.573
Cl 0.524 0.454 0.076
Cl 0.020 0.605 0.075
Cl 0.430 0.669 0.743
Cl 0.216 0.141 0.899
Cl 0.745 0.291 0.910
Cl 0.901 0.522 0.736
Cl 0.311 0.252 0.238
Cl 0.810 0.755 0.237
Cl 0.988 0.902 0.410
Cl 0.488 0.050 0.410
Cl 0.136 0.699 0.573
Cl 0.636 0.199 0.572
Cl 0.989 0.552 0.409
Cl 0.489 0.402 0.409
Cl 0.839 0.079 0.235
Cl 0.339 0.928 0.235
Cl 0.016 0.958 0.073
Cl 0.515 0.103 0.073
Cl 0.955 0.226 0.408
Cl 0.456 0.727 0.409
Cl 0.344 0.579 0.237
Cl 0.845 0.429 0.237
Cl 0.925 0.171 0.744
Cl 0.398 0.319 0.736
Cl 0.243 0.496 0.907
Cl 0.716 0.644 0.899
In has 6 Cl at 2.50–2.52 Å; Te has 4 Cl at 2.30–2.51 Å.
Volume 29.43 Å³/atom. Energy +0.2 meV/atom.
By those neighbours, the In polyhedra share edges with one another and form sheets; no two Te share an anion. All the bonds between cations and anions together form isolated groups and sheets.

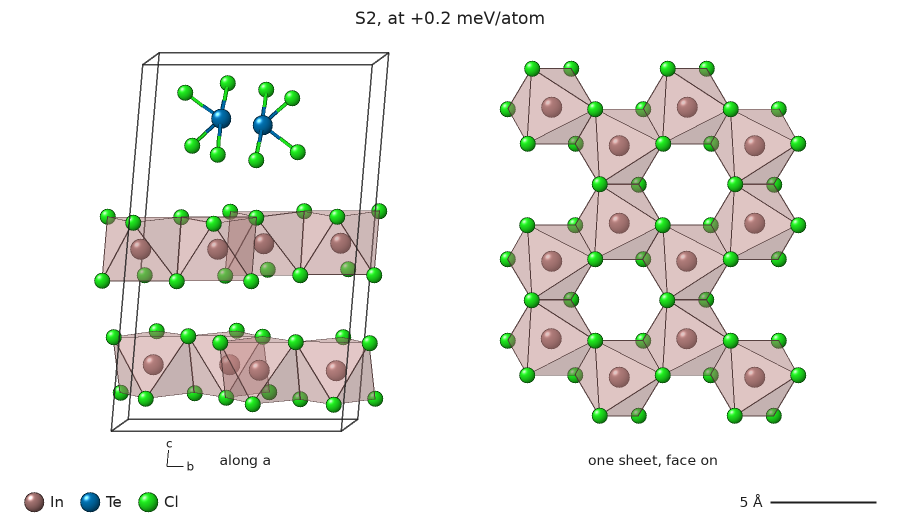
S2, at +0.2 meV/atom, seen along a (left) and as one sheet, face on (right), with its conventional cell outlined. Polyhedra are drawn round In.

S3, with 42 atoms in the cell that was calculated:
P1; a 6.406, b 10.999, c 17.683, α 90.0, β 97.5, γ 90.1
In 0.152 0.946 0.509
In 0.652 0.112 0.510
In 0.609 0.610 0.845
In 0.110 0.776 0.845
In 0.656 0.446 0.509
In 0.155 0.612 0.509
In 0.613 0.276 0.844
In 0.113 0.111 0.843
Te 0.715 0.920 0.177
Te 0.210 0.140 0.176
Cl 0.300 0.103 0.429
Cl 0.799 0.955 0.429
Cl 0.728 0.445 0.763
Cl 0.994 0.945 0.925
Cl 0.304 0.456 0.427
Cl 0.804 0.601 0.427
Cl 0.968 0.271 0.922
Cl 0.465 0.120 0.925
Cl 0.595 0.776 0.255
Cl 0.376 0.924 0.091
Cl 0.851 0.783 0.098
Cl 0.068 0.933 0.261
Cl 0.758 0.766 0.763
Cl 0.230 0.942 0.763
Cl 0.536 0.280 0.590
Cl 0.004 0.103 0.591
Cl 0.272 0.779 0.428
Cl 0.773 0.279 0.429
Cl 0.508 0.604 0.590
Cl 0.035 0.778 0.590
Cl 0.256 0.617 0.764
Cl 0.462 0.766 0.926
Cl 0.961 0.622 0.927
Cl 0.497 0.442 0.927
Cl 0.503 0.956 0.592
Cl 0.007 0.456 0.591
Cl 0.761 0.119 0.762
Cl 0.263 0.266 0.761
Cl 0.074 0.273 0.257
Cl 0.551 0.135 0.261
Cl 0.329 0.290 0.100
Cl 0.859 0.128 0.091
In has 6 Cl at 2.50–2.52 Å; Te has 4 Cl at 2.30–2.54 Å.
Volume 29.41 Å³/atom. Energy +0.2 meV/atom.
By those neighbours, the In polyhedra share edges with one another and form sheets; no two Te share an anion. All the bonds between cations and anions together form isolated groups and sheets.

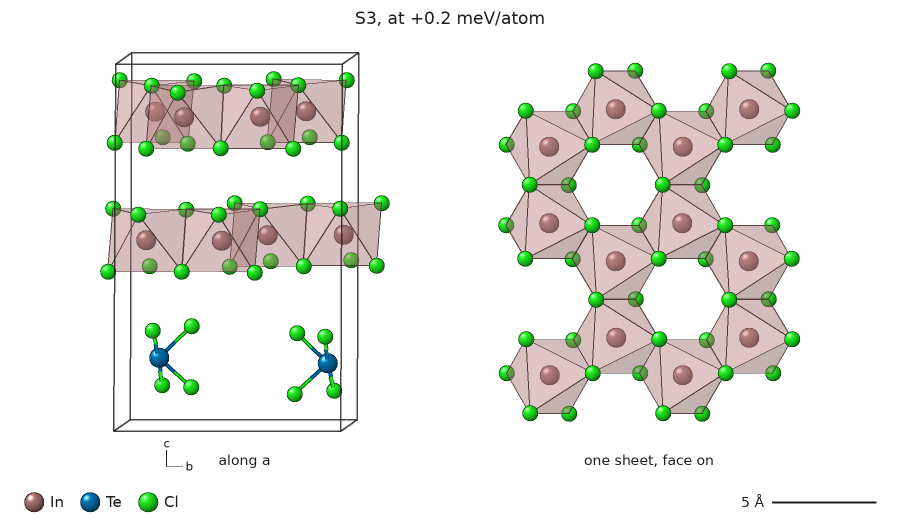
S3, at +0.2 meV/atom, seen along a (left) and as one sheet, face on (right), with its conventional cell outlined. Polyhedra are drawn round In.

S4, with 42 atoms in the cell that was calculated:
P1; a 6.408, b 10.991, c 17.684, α 90.0, β 97.3, γ 90.1
In 0.910 0.447 0.490
In 0.410 0.612 0.490
In 0.289 0.613 0.157
In 0.790 0.778 0.157
In 0.406 0.947 0.491
In 0.907 0.112 0.491
In 0.295 0.278 0.156
In 0.795 0.112 0.156
Te 0.348 0.419 0.826
Te 0.847 0.639 0.825
Cl 0.762 0.604 0.571
Cl 0.262 0.455 0.571
Cl 0.175 0.444 0.238
Cl 0.908 0.944 0.074
Cl 0.758 0.957 0.573
Cl 0.257 0.103 0.573
Cl 0.945 0.267 0.074
Cl 0.445 0.122 0.074
Cl 0.476 0.284 0.743
Cl 0.714 0.785 0.899
Cl 0.191 0.640 0.908
Cl 0.003 0.433 0.739
Cl 0.141 0.770 0.238
Cl 0.675 0.946 0.238
Cl 0.526 0.781 0.410
Cl 0.059 0.603 0.409
Cl 0.790 0.280 0.572
Cl 0.290 0.779 0.572
Cl 0.554 0.104 0.410
Cl 0.027 0.279 0.409
Cl 0.640 0.622 0.239
Cl 0.439 0.770 0.076
Cl 0.936 0.619 0.077
Cl 0.408 0.447 0.075
Cl 0.559 0.455 0.409
Cl 0.055 0.955 0.410
Cl 0.147 0.120 0.237
Cl 0.647 0.270 0.237
Cl 0.969 0.775 0.742
Cl 0.500 0.624 0.739
Cl 0.689 0.422 0.911
Cl 0.214 0.272 0.899
In has 6 Cl at 2.50–2.52 Å; Te has 4 Cl at 2.30–2.53 Å.
Volume 29.41 Å³/atom. Energy +0.2 meV/atom.
By those neighbours, the In polyhedra share edges with one another and form sheets; no two Te share an anion. All the bonds between cations and anions together form isolated groups and sheets.

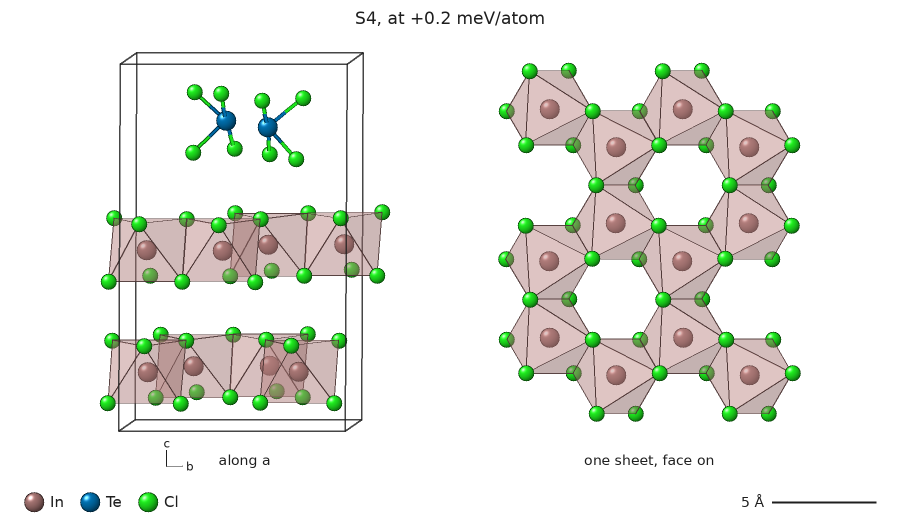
S4, at +0.2 meV/atom, seen along a (left) and as one sheet, face on (right), with its conventional cell outlined. Polyhedra are drawn round In.

S5, with 42 atoms in the cell that was calculated:
P1; a 6.417, b 10.980, c 17.577, α 89.9, β 89.6, γ 90.0
In 0.340 0.593 0.489
In 0.840 0.428 0.490
In 0.174 0.094 0.156
In 0.674 0.928 0.156
In 0.844 0.093 0.491
In 0.344 0.928 0.491
In 0.178 0.428 0.157
In 0.678 0.593 0.157
Te 0.509 0.453 0.823
Te 0.010 0.236 0.823
Cl 0.016 0.585 0.570
Cl 0.665 0.586 0.409
Cl 0.032 0.262 0.075
Cl 0.533 0.760 0.074
Cl 0.021 0.937 0.572
Cl 0.522 0.083 0.573
Cl 0.504 0.435 0.077
Cl 0.001 0.586 0.076
Cl 0.351 0.594 0.745
Cl 0.173 0.095 0.900
Cl 0.701 0.244 0.911
Cl 0.822 0.447 0.738
Cl 0.319 0.260 0.239
Cl 0.818 0.762 0.238
Cl 0.170 0.085 0.411
Cl 0.669 0.935 0.411
Cl 0.484 0.759 0.572
Cl 0.513 0.434 0.569
Cl 0.164 0.437 0.408
Cl 0.699 0.259 0.408
Cl 0.849 0.085 0.236
Cl 0.349 0.936 0.236
Cl 0.997 0.938 0.074
Cl 0.496 0.084 0.074
Cl 0.985 0.262 0.571
Cl 0.200 0.762 0.408
Cl 0.352 0.586 0.237
Cl 0.854 0.437 0.238
Cl 0.850 0.093 0.747
Cl 0.321 0.245 0.735
Cl 0.193 0.445 0.908
Cl 0.663 0.595 0.901
In has 6 Cl at 2.50–2.52 Å; Te has 4 Cl at 2.30–2.52 Å.
Volume 29.48 Å³/atom. Energy +0.3 meV/atom.
By those neighbours, the In polyhedra share edges with one another and form sheets; no two Te share an anion. All the bonds between cations and anions together form isolated groups and sheets.

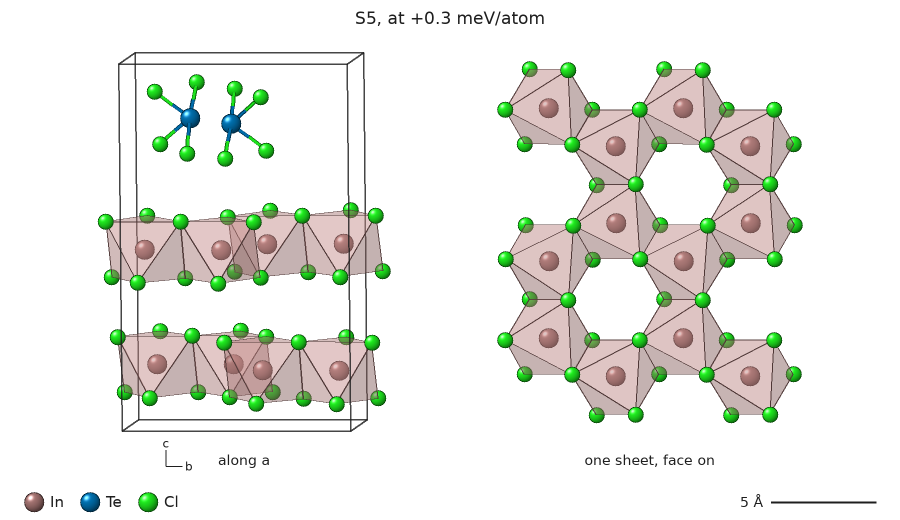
S5, at +0.3 meV/atom, seen along a (left) and as one sheet, face on (right), with its conventional cell outlined. Polyhedra are drawn round In.

S6, with 42 atoms in the cell that was calculated:
P1; a 6.410, b 10.982, c 17.686, α 84.1, β 86.0, γ 90.0
In 0.984 0.546 0.492
In 0.484 0.380 0.492
In 0.047 0.268 0.157
In 0.547 0.103 0.157
In 0.479 0.046 0.491
In 0.980 0.881 0.491
In 0.042 0.603 0.157
In 0.542 0.768 0.157
Te 0.932 0.182 0.825
Te 0.437 0.964 0.825
Cl 0.146 0.377 0.573
Cl 0.647 0.522 0.575
Cl 0.879 0.772 0.075
Cl 0.385 0.273 0.076
Cl 0.141 0.024 0.572
Cl 0.639 0.873 0.570
Cl 0.415 0.950 0.076
Cl 0.887 0.123 0.077
Cl 0.785 0.329 0.743
Cl 0.597 0.163 0.909
Cl 0.069 0.321 0.899
Cl 0.257 0.187 0.738
Cl 0.709 0.246 0.238
Cl 0.703 0.597 0.237
Cl 0.351 0.228 0.410
Cl 0.822 0.402 0.411
Cl 0.110 0.701 0.574
Cl 0.613 0.198 0.573
Cl 0.317 0.902 0.410
Cl 0.852 0.725 0.410
Cl 0.676 0.920 0.239
Cl 0.204 0.746 0.238
Cl 0.916 0.448 0.075
Cl 0.380 0.626 0.075
Cl 0.324 0.552 0.411
Cl 0.818 0.050 0.409
Cl 0.175 0.423 0.238
Cl 0.209 0.098 0.239
Cl 0.302 0.832 0.747
Cl 0.772 0.994 0.738
Cl 0.594 0.813 0.901
Cl 0.115 0.951 0.911
In has 6 Cl at 2.50–2.52 Å; Te has 4 Cl at 2.30–2.55 Å.
Volume 29.41 Å³/atom. Energy +0.3 meV/atom.
By those neighbours, the In polyhedra share edges with one another and form sheets; no two Te share an anion. All the bonds between cations and anions together form isolated groups and sheets.

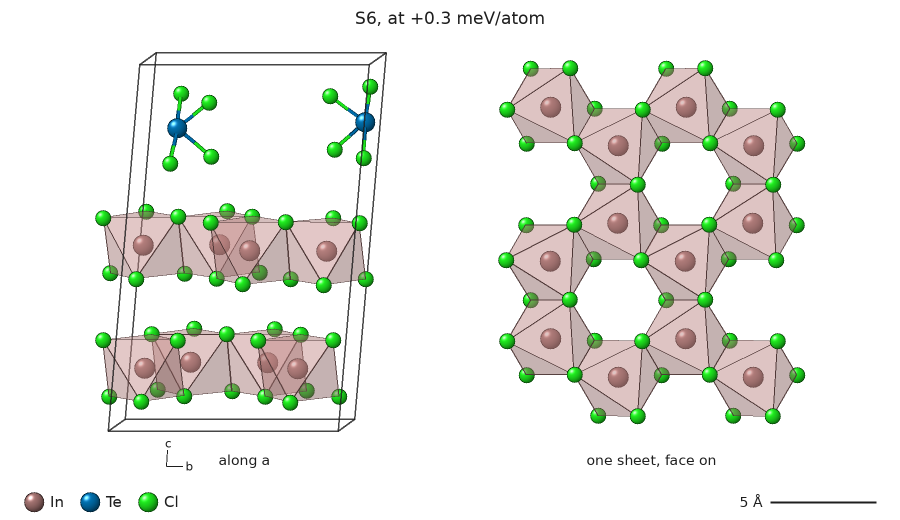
S6, at +0.3 meV/atom, seen along a (left) and as one sheet, face on (right), with its conventional cell outlined. Polyhedra are drawn round In.

S7, with 42 atoms in the cell that was calculated:
P1; a 6.405, b 10.992, c 17.672, α 84.0, β 86.0, γ 90.0
In 0.985 0.546 0.493
In 0.485 0.380 0.493
In 0.044 0.269 0.157
In 0.544 0.103 0.157
In 0.480 0.045 0.492
In 0.980 0.880 0.491
In 0.048 0.603 0.158
In 0.548 0.768 0.158
Te 0.938 0.855 0.824
Te 0.433 0.634 0.825
Cl 0.147 0.377 0.575
Cl 0.647 0.522 0.574
Cl 0.915 0.450 0.076
Cl 0.413 0.949 0.077
Cl 0.139 0.027 0.571
Cl 0.641 0.875 0.573
Cl 0.387 0.626 0.077
Cl 0.887 0.774 0.078
Cl 0.809 0.017 0.747
Cl 0.612 0.836 0.909
Cl 0.089 0.974 0.905
Cl 0.276 0.856 0.739
Cl 0.705 0.247 0.238
Cl 0.709 0.598 0.239
Cl 0.353 0.228 0.411
Cl 0.825 0.401 0.412
Cl 0.113 0.701 0.573
Cl 0.610 0.197 0.575
Cl 0.319 0.903 0.410
Cl 0.851 0.726 0.411
Cl 0.677 0.923 0.239
Cl 0.209 0.745 0.240
Cl 0.881 0.127 0.075
Cl 0.382 0.272 0.075
Cl 0.324 0.550 0.412
Cl 0.818 0.051 0.410
Cl 0.177 0.421 0.238
Cl 0.204 0.099 0.238
Cl 0.284 0.511 0.746
Cl 0.757 0.653 0.739
Cl 0.565 0.475 0.904
Cl 0.093 0.632 0.909
In has 6 Cl at 2.50–2.52 Å; Te has 4 Cl at 2.30–2.54 Å.
Volume 29.38 Å³/atom. Energy +0.3 meV/atom.
By those neighbours, the In polyhedra share edges with one another and form sheets; no two Te share an anion. All the bonds between cations and anions together form isolated groups and sheets.

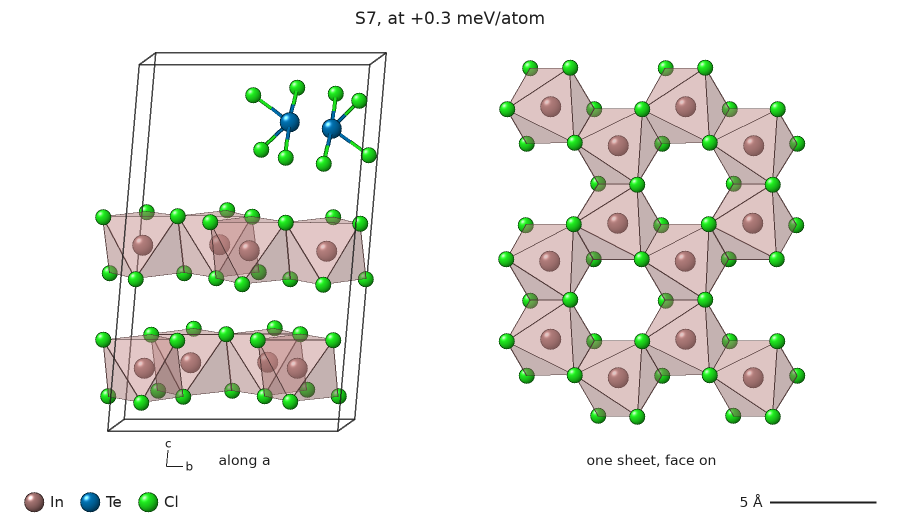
S7, at +0.3 meV/atom, seen along a (left) and as one sheet, face on (right), with its conventional cell outlined. Polyhedra are drawn round In.

S8, with 42 atoms in the cell that was calculated:
C2; a 35.185, b 10.979, c 6.414, α 90.0, β 94.4, γ 90.0
In 4c 0.834 0.519 0.946
In 4c 0.834 0.353 0.446
In 4c 0.833 0.019 0.454
In 4c 0.833 0.854 0.954
Te 2a 0.000 0.209 0.000
Te 2b 0.000 0.991 0.500
Cl 4c 0.875 0.364 0.785
Cl 4c 0.875 0.509 0.285
Cl 4c 0.625 0.189 0.175
Cl 4c 0.874 0.012 0.794
Cl 4c 0.873 0.858 0.296
Cl 4c 0.961 0.351 0.142
Cl 4c 0.539 0.349 0.359
Cl 4c 0.543 0.499 0.831
Cl 4c 0.957 0.201 0.670
Cl 4c 0.708 0.510 0.886
Cl 4c 0.706 0.013 0.396
Cl 4c 0.793 0.189 0.578
Cl 4c 0.794 0.361 0.105
Cl 4c 0.874 0.184 0.320
Cl 4c 0.792 0.863 0.615
Cl 4c 0.793 0.684 0.075
In has 6 Cl at 2.50–2.52 Å; Te has 4 Cl at 2.31–2.51 Å.
Volume 29.41 Å³/atom. Energy +0.3 meV/atom.
By those neighbours, the In polyhedra share edges with one another and form sheets; no two Te share an anion. All the bonds between cations and anions together form isolated groups and sheets.

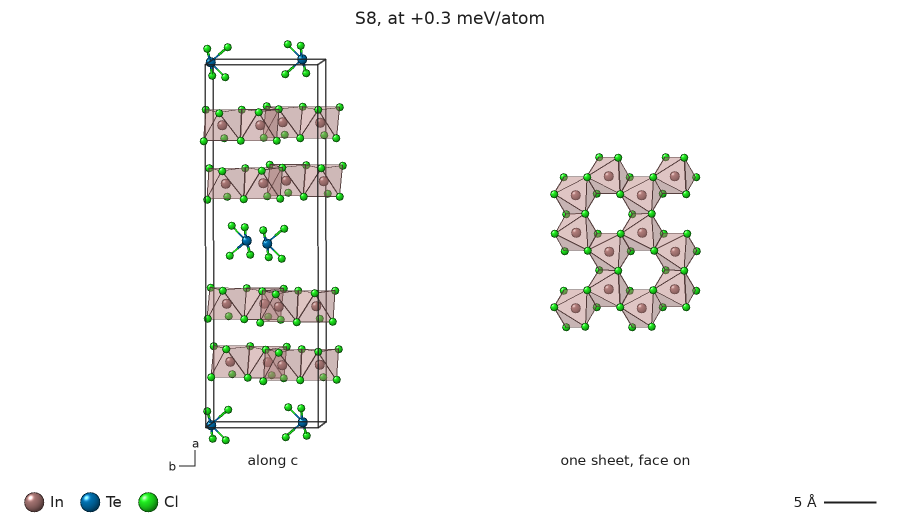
S8, at +0.3 meV/atom, seen along c (left) and as one sheet, face on (right), with its conventional cell outlined. Polyhedra are drawn round In.

S9, with 42 atoms in the cell that was calculated:
P1; a 6.410, b 10.982, c 17.673, α 90.2, β 96.5, γ 90.1
In 0.544 0.750 0.487
In 0.045 0.915 0.486
In 0.938 0.915 0.154
In 0.438 0.080 0.153
In 0.044 0.250 0.488
In 0.544 0.415 0.488
In 0.942 0.580 0.152
In 0.442 0.415 0.152
Te 0.990 0.726 0.819
Te 0.493 0.944 0.818
Cl 0.392 0.907 0.567
Cl 0.893 0.758 0.567
Cl 0.066 0.749 0.073
Cl 0.557 0.245 0.070
Cl 0.392 0.260 0.569
Cl 0.892 0.406 0.569
Cl 0.594 0.570 0.070
Cl 0.094 0.424 0.070
Cl 0.806 0.584 0.741
Cl 0.677 0.084 0.897
Cl 0.779 0.937 0.732
Cl 0.210 0.935 0.905
Cl 0.819 0.746 0.235
Cl 0.320 0.249 0.234
Cl 0.165 0.083 0.406
Cl 0.696 0.906 0.406
Cl 0.425 0.583 0.569
Cl 0.925 0.082 0.569
Cl 0.195 0.406 0.407
Cl 0.665 0.581 0.406
Cl 0.287 0.925 0.235
Cl 0.785 0.073 0.235
Cl 0.087 0.073 0.073
Cl 0.590 0.921 0.073
Cl 0.196 0.757 0.406
Cl 0.695 0.257 0.407
Cl 0.792 0.423 0.233
Cl 0.291 0.572 0.233
Cl 0.310 0.087 0.741
Cl 0.701 0.736 0.904
Cl 0.274 0.730 0.733
Cl 0.170 0.586 0.898
In has 6 Cl at 2.50–2.52 Å; Te has 4 Cl at 2.30–2.52 Å.
Volume 29.43 Å³/atom. Energy +0.4 meV/atom.
By those neighbours, the In polyhedra share edges with one another and form sheets; no two Te share an anion. All the bonds between cations and anions together form isolated groups and sheets.

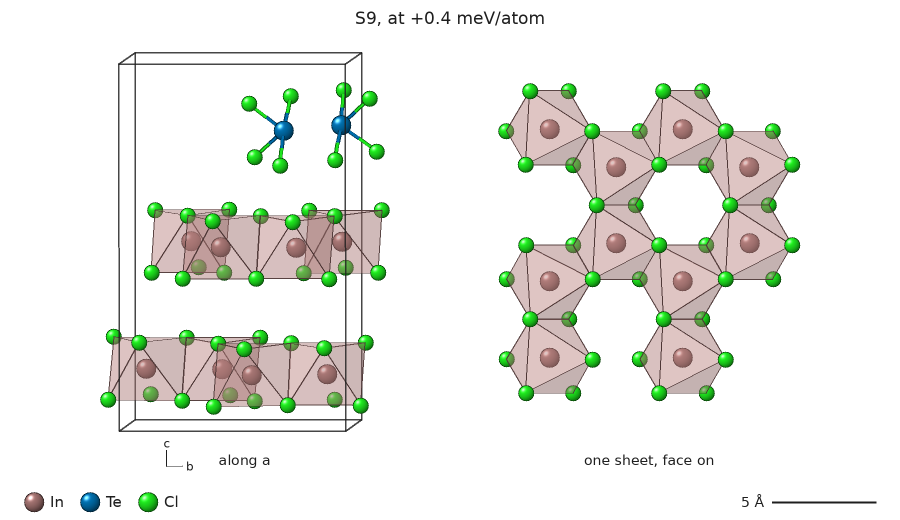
S9, at +0.4 meV/atom, seen along a (left) and as one sheet, face on (right), with its conventional cell outlined. Polyhedra are drawn round In.

S10, with 42 atoms in the cell that was calculated:
P1; a 6.409, b 10.975, c 17.576, α 90.0, β 89.5, γ 90.0
In 0.302 0.949 0.510
In 0.802 0.784 0.510
In 0.470 0.448 0.844
In 0.970 0.283 0.844
In 0.802 0.449 0.511
In 0.302 0.284 0.511
In 0.473 0.783 0.845
In 0.973 0.949 0.845
Te 0.467 0.476 0.178
Te 0.967 0.258 0.178
Cl 0.981 0.292 0.430
Cl 0.481 0.441 0.430
Cl 0.617 0.615 0.925
Cl 0.116 0.116 0.925
Cl 0.982 0.940 0.428
Cl 0.482 0.793 0.428
Cl 0.149 0.792 0.927
Cl 0.649 0.939 0.927
Cl 0.621 0.617 0.257
Cl 0.806 0.116 0.101
Cl 0.283 0.262 0.093
Cl 0.153 0.467 0.265
Cl 0.327 0.617 0.763
Cl 0.827 0.115 0.763
Cl 0.623 0.292 0.592
Cl 0.123 0.442 0.592
Cl 0.948 0.617 0.428
Cl 0.448 0.117 0.428
Cl 0.624 0.941 0.591
Cl 0.123 0.792 0.591
Cl 0.796 0.441 0.764
Cl 0.296 0.291 0.764
Cl 0.645 0.291 0.925
Cl 0.145 0.441 0.925
Cl 0.655 0.617 0.592
Cl 0.155 0.116 0.592
Cl 0.299 0.941 0.765
Cl 0.800 0.791 0.765
Cl 0.121 0.116 0.257
Cl 0.653 0.267 0.265
Cl 0.783 0.471 0.093
Cl 0.308 0.618 0.101
In has 6 Cl at 2.50–2.52 Å; Te has 4 Cl at 2.30–2.51 Å.
Volume 29.43 Å³/atom. Energy +0.5 meV/atom.
By those neighbours, the In polyhedra share edges with one another and form sheets; no two Te share an anion. All the bonds between cations and anions together form isolated groups and sheets.

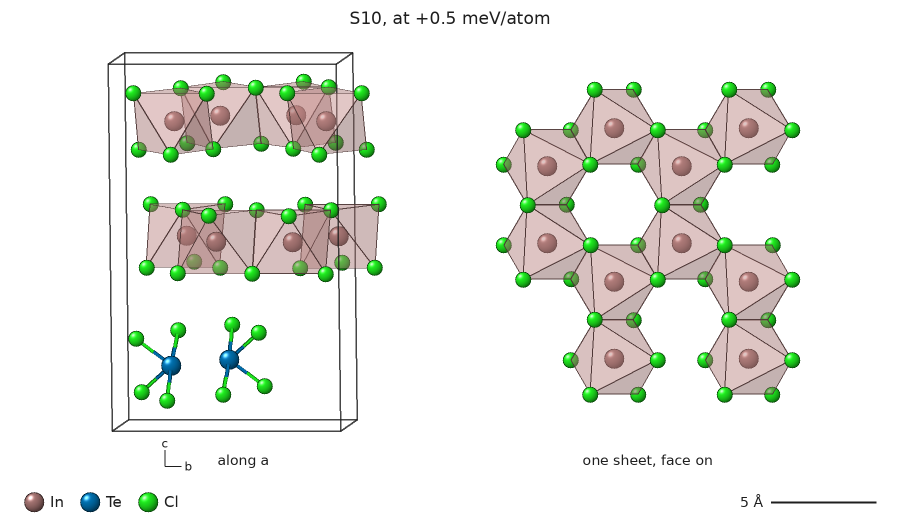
S10, at +0.5 meV/atom, seen along a (left) and as one sheet, face on (right), with its conventional cell outlined. Polyhedra are drawn round In.

S11, with 42 atoms in the cell that was calculated:
P1; a 6.401, b 10.992, c 17.716, α 96.2, β 93.9, γ 90.0
In 0.952 0.454 0.492
In 0.451 0.620 0.492
In 0.052 0.233 0.157
In 0.551 0.398 0.158
In 0.457 0.955 0.490
In 0.957 0.119 0.490
In 0.054 0.898 0.156
In 0.555 0.732 0.156
Te 0.998 0.149 0.824
Te 0.501 0.368 0.824
Cl 0.789 0.624 0.574
Cl 0.289 0.479 0.573
Cl 0.186 0.052 0.077
Cl 0.686 0.550 0.077
Cl 0.797 0.974 0.569
Cl 0.296 0.126 0.571
Cl 0.718 0.873 0.074
Cl 0.217 0.727 0.074
Cl 0.131 0.991 0.745
Cl 0.357 0.527 0.899
Cl 0.834 0.377 0.909
Cl 0.664 0.149 0.738
Cl 0.389 0.257 0.239
Cl 0.394 0.903 0.237
Cl 0.585 0.771 0.410
Cl 0.112 0.598 0.411
Cl 0.822 0.299 0.572
Cl 0.326 0.803 0.574
Cl 0.619 0.095 0.408
Cl 0.087 0.274 0.410
Cl 0.420 0.580 0.238
Cl 0.892 0.756 0.238
Cl 0.213 0.376 0.076
Cl 0.712 0.226 0.077
Cl 0.613 0.448 0.412
Cl 0.119 0.948 0.409
Cl 0.920 0.078 0.238
Cl 0.890 0.404 0.238
Cl 0.647 0.489 0.744
Cl 0.176 0.341 0.737
Cl 0.324 0.164 0.909
Cl 0.843 0.023 0.901
In has 6 Cl at 2.50–2.52 Å; Te has 4 Cl at 2.30–2.54 Å.
Volume 29.43 Å³/atom. Energy +0.6 meV/atom.
By those neighbours, the In polyhedra share edges with one another and form sheets; no two Te share an anion. All the bonds between cations and anions together form isolated groups and sheets.

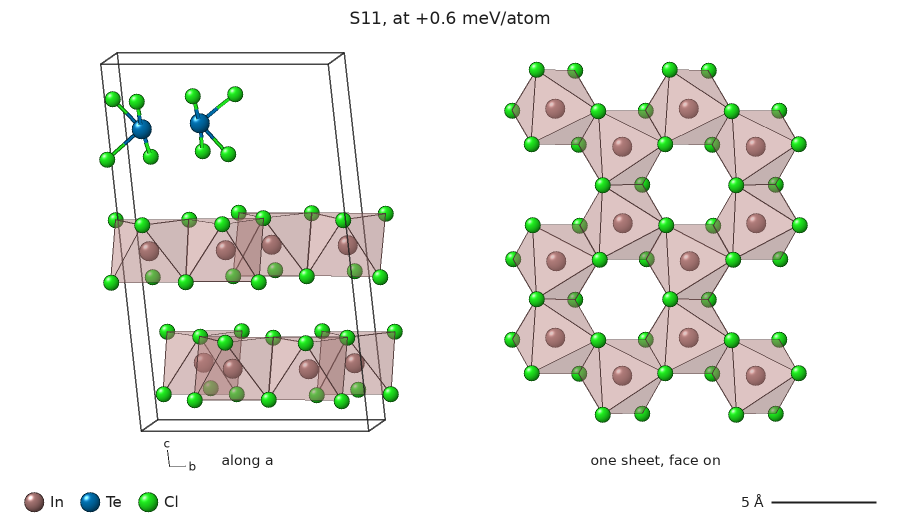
S11, at +0.6 meV/atom, seen along a (left) and as one sheet, face on (right), with its conventional cell outlined. Polyhedra are drawn round In.

S12, with 42 atoms in the cell that was calculated:
P1; a 6.399, b 10.993, c 17.696, α 84.1, β 86.0, γ 90.0
In 0.073 0.547 0.490
In 0.574 0.381 0.490
In 0.640 0.435 0.157
In 0.140 0.270 0.156
In 0.577 0.046 0.491
In 0.077 0.881 0.491
In 0.638 0.770 0.156
In 0.138 0.935 0.156
Te 0.686 0.518 0.824
Te 0.186 0.298 0.824
Cl 0.234 0.376 0.570
Cl 0.734 0.525 0.570
Cl 0.506 0.616 0.076
Cl 0.006 0.116 0.076
Cl 0.239 0.023 0.573
Cl 0.739 0.877 0.573
Cl 0.975 0.793 0.074
Cl 0.475 0.940 0.074
Cl 0.549 0.668 0.742
Cl 0.334 0.140 0.899
Cl 0.856 0.285 0.908
Cl 0.019 0.518 0.738
Cl 0.770 0.590 0.237
Cl 0.270 0.088 0.238
Cl 0.444 0.226 0.409
Cl 0.912 0.403 0.408
Cl 0.206 0.700 0.572
Cl 0.707 0.201 0.572
Cl 0.417 0.903 0.410
Cl 0.944 0.728 0.409
Cl 0.300 0.412 0.238
Cl 0.801 0.265 0.238
Cl 0.479 0.291 0.075
Cl 0.978 0.441 0.075
Cl 0.412 0.552 0.408
Cl 0.916 0.051 0.410
Cl 0.798 0.913 0.237
Cl 0.298 0.765 0.237
Cl 0.049 0.175 0.742
Cl 0.519 0.327 0.738
Cl 0.356 0.504 0.908
Cl 0.834 0.651 0.899
In has 6 Cl at 2.50–2.52 Å; Te has 4 Cl at 2.30–2.53 Å.
Volume 29.41 Å³/atom. Energy +0.6 meV/atom.
By those neighbours, the In polyhedra share edges with one another and form sheets; no two Te share an anion. All the bonds between cations and anions together form isolated groups and sheets.

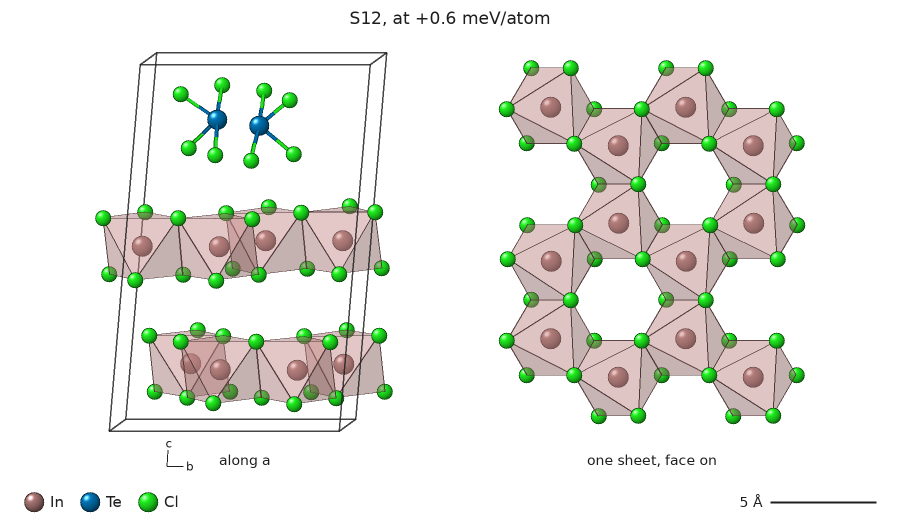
S12, at +0.6 meV/atom, seen along a (left) and as one sheet, face on (right), with its conventional cell outlined. Polyhedra are drawn round In.

S13, with 42 atoms in the cell that was calculated:
P1; a 6.405, b 10.980, c 17.978, α 95.9, β 100.0, γ 90.1
In 0.700 0.544 0.510
In 0.199 0.378 0.510
In 0.686 0.101 0.844
In 0.185 0.936 0.843
In 0.197 0.044 0.510
In 0.698 0.878 0.511
In 0.689 0.435 0.844
In 0.189 0.601 0.844
Te 0.858 0.180 0.178
Te 0.358 0.962 0.177
Cl 0.837 0.374 0.429
Cl 0.338 0.519 0.428
Cl 0.402 0.107 0.924
Cl 0.907 0.606 0.926
Cl 0.835 0.021 0.429
Cl 0.335 0.871 0.431
Cl 0.901 0.956 0.924
Cl 0.874 0.282 0.925
Cl 0.055 0.336 0.255
Cl 0.158 0.809 0.098
Cl 0.630 0.954 0.092
Cl 0.591 0.184 0.265
Cl 0.973 0.430 0.764
Cl 0.002 0.754 0.762
Cl 0.061 0.899 0.591
Cl 0.561 0.050 0.591
Cl 0.802 0.698 0.428
Cl 0.303 0.197 0.429
Cl 0.064 0.550 0.590
Cl 0.563 0.399 0.590
Cl 0.468 0.931 0.762
Cl 0.969 0.079 0.762
Cl 0.407 0.459 0.926
Cl 0.374 0.782 0.924
Cl 0.092 0.225 0.592
Cl 0.593 0.723 0.592
Cl 0.473 0.579 0.764
Cl 0.502 0.255 0.763
Cl 0.551 0.831 0.254
Cl 0.086 0.984 0.262
Cl 0.129 0.160 0.092
Cl 0.657 0.308 0.101
In has 6 Cl at 2.50–2.52 Å; Te has 4 Cl at 2.31–2.51 Å.
Volume 29.48 Å³/atom. Energy +0.7 meV/atom.
By those neighbours, the In polyhedra share edges with one another and form sheets; no two Te share an anion. All the bonds between cations and anions together form isolated groups and sheets.

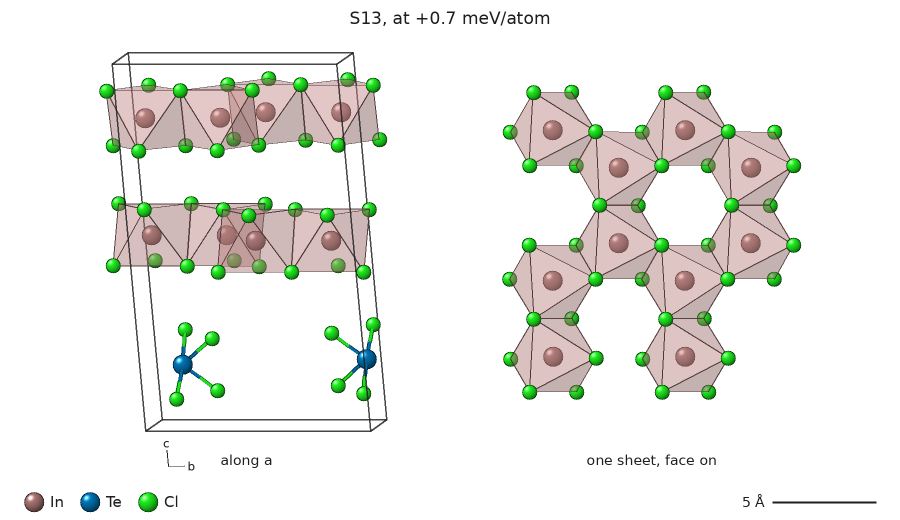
S13, at +0.7 meV/atom, seen along a (left) and as one sheet, face on (right), with its conventional cell outlined. Polyhedra are drawn round In.

S14, with 42 atoms in the cell that was calculated:
P1; a 6.404, b 10.976, c 17.952, α 84.3, β 80.5, γ 89.9
In 0.417 0.544 0.489
In 0.917 0.379 0.490
In 0.742 0.098 0.155
In 0.242 0.932 0.155
In 0.914 0.044 0.490
In 0.415 0.878 0.490
In 0.747 0.432 0.157
In 0.247 0.597 0.156
Te 0.246 0.520 0.822
Te 0.749 0.301 0.822
Cl 0.203 0.373 0.570
Cl 0.231 0.698 0.570
Cl 0.632 0.280 0.076
Cl 0.140 0.777 0.073
Cl 0.198 0.021 0.572
Cl 0.698 0.875 0.572
Cl 0.108 0.451 0.077
Cl 0.610 0.604 0.077
Cl 0.442 0.676 0.747
Cl 0.561 0.147 0.902
Cl 0.514 0.494 0.909
Cl 0.971 0.529 0.736
Cl 0.853 0.250 0.238
Cl 0.351 0.753 0.237
Cl 0.127 0.899 0.410
Cl 0.627 0.049 0.410
Cl 0.130 0.549 0.409
Cl 0.731 0.199 0.570
Cl 0.630 0.399 0.409
Cl 0.702 0.523 0.570
Cl 0.382 0.076 0.236
Cl 0.881 0.927 0.235
Cl 0.603 0.955 0.074
Cl 0.102 0.101 0.073
Cl 0.100 0.224 0.408
Cl 0.600 0.725 0.408
Cl 0.888 0.576 0.238
Cl 0.387 0.428 0.238
Cl 0.950 0.172 0.746
Cl 0.477 0.316 0.738
Cl 0.026 0.300 0.908
Cl 0.049 0.645 0.901
In has 6 Cl at 2.50–2.52 Å; Te has 4 Cl at 2.30–2.53 Å.
Volume 29.48 Å³/atom. Energy +1.1 meV/atom.
By those neighbours, the In polyhedra share edges with one another and form sheets; no two Te share an anion. All the bonds between cations and anions together form isolated groups and sheets.

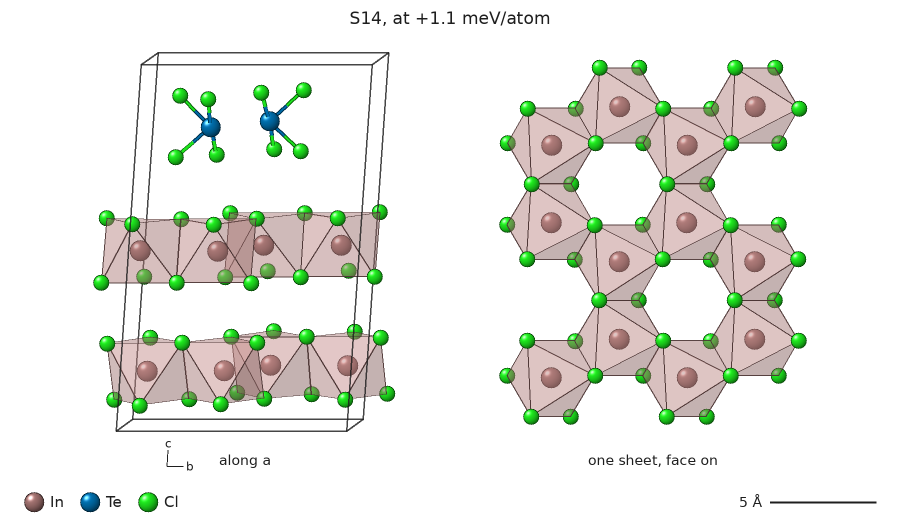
S14, at +1.1 meV/atom, seen along a (left) and as one sheet, face on (right), with its conventional cell outlined. Polyhedra are drawn round In.

S15, with 42 atoms in the cell that was calculated:
P1; a 6.400, b 10.977, c 17.738, α 95.9, β 94.0, γ 90.0
In 0.936 0.454 0.491
In 0.436 0.620 0.491
In 0.371 0.898 0.154
In 0.872 0.064 0.154
In 0.433 0.954 0.492
In 0.933 0.120 0.492
In 0.368 0.564 0.155
In 0.868 0.399 0.155
Te 0.326 0.479 0.824
Te 0.821 0.700 0.823
Cl 0.803 0.300 0.572
Cl 0.271 0.124 0.574
Cl 0.500 0.716 0.073
Cl 0.997 0.219 0.072
Cl 0.776 0.624 0.572
Cl 0.304 0.800 0.573
Cl 0.029 0.542 0.074
Cl 0.526 0.391 0.076
Cl 0.477 0.333 0.743
Cl 0.671 0.850 0.901
Cl 0.145 0.710 0.908
Cl 0.999 0.470 0.739
Cl 0.206 0.420 0.236
Cl 0.711 0.919 0.234
Cl 0.568 0.774 0.411
Cl 0.096 0.599 0.410
Cl 0.771 0.978 0.574
Cl 0.275 0.476 0.571
Cl 0.593 0.098 0.411
Cl 0.068 0.273 0.411
Cl 0.708 0.570 0.236
Cl 0.236 0.745 0.235
Cl 0.533 0.040 0.072
Cl 0.033 0.895 0.073
Cl 0.596 0.449 0.410
Cl 0.093 0.948 0.411
Cl 0.212 0.071 0.234
Cl 0.738 0.243 0.235
Cl 0.953 0.832 0.744
Cl 0.481 0.673 0.739
Cl 0.663 0.506 0.908
Cl 0.196 0.342 0.900
In has 6 Cl at 2.50–2.52 Å; Te has 4 Cl at 2.30–2.54 Å.
Volume 29.44 Å³/atom. Energy +1.3 meV/atom.
By those neighbours, the In polyhedra share edges with one another and form sheets; no two Te share an anion. All the bonds between cations and anions together form isolated groups and sheets.

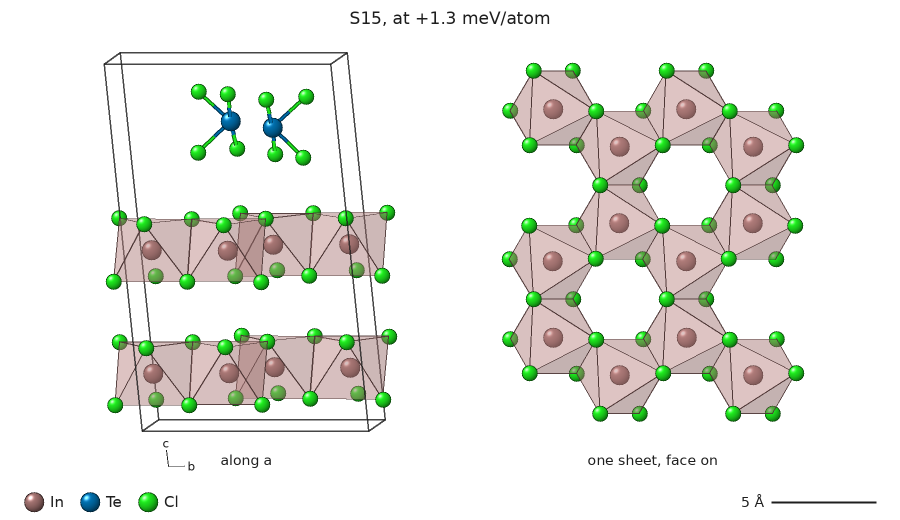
S15, at +1.3 meV/atom, seen along a (left) and as one sheet, face on (right), with its conventional cell outlined. Polyhedra are drawn round In.

S16, with 42 atoms in the cell that was calculated:
P1; a 6.395, b 10.972, c 17.802, α 84.1, β 86.2, γ 89.9
In 0.068 0.879 0.491
In 0.568 0.714 0.491
In 0.629 0.433 0.155
In 0.129 0.268 0.155
In 0.563 0.379 0.490
In 0.063 0.214 0.490
In 0.627 0.768 0.154
In 0.126 0.934 0.154
Te 0.679 0.516 0.822
Te 0.179 0.298 0.822
Cl 0.232 0.711 0.573
Cl 0.731 0.856 0.572
Cl 0.495 0.614 0.074
Cl 0.994 0.115 0.075
Cl 0.223 0.360 0.569
Cl 0.726 0.209 0.570
Cl 0.964 0.791 0.073
Cl 0.463 0.938 0.073
Cl 0.534 0.671 0.745
Cl 0.327 0.145 0.900
Cl 0.849 0.290 0.908
Cl 0.005 0.520 0.735
Cl 0.787 0.913 0.235
Cl 0.290 0.413 0.235
Cl 0.431 0.562 0.409
Cl 0.908 0.734 0.411
Cl 0.195 0.035 0.572
Cl 0.696 0.532 0.571
Cl 0.403 0.234 0.410
Cl 0.932 0.059 0.410
Cl 0.287 0.763 0.235
Cl 0.762 0.588 0.235
Cl 0.467 0.289 0.075
Cl 0.967 0.439 0.074
Cl 0.407 0.886 0.411
Cl 0.901 0.385 0.409
Cl 0.790 0.262 0.236
Cl 0.262 0.087 0.235
Cl 0.037 0.167 0.745
Cl 0.508 0.320 0.737
Cl 0.350 0.495 0.908
Cl 0.829 0.644 0.899
In has 6 Cl at 2.50–2.52 Å; Te has 4 Cl at 2.31–2.51 Å.
Volume 29.52 Å³/atom. Energy +1.7 meV/atom.
By those neighbours, the In polyhedra share edges with one another and form sheets; no two Te share an anion. All the bonds between cations and anions together form isolated groups and sheets.

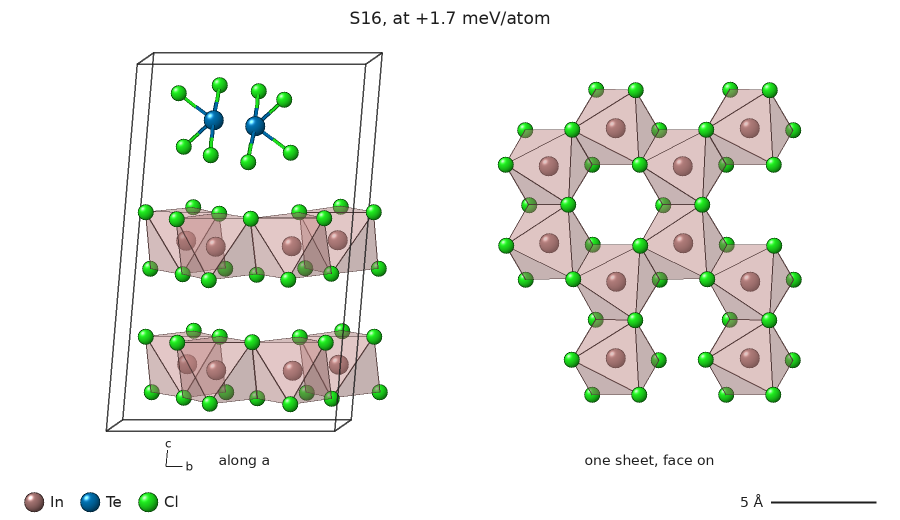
S16, at +1.7 meV/atom, seen along a (left) and as one sheet, face on (right), with its conventional cell outlined. Polyhedra are drawn round In.

S17, with 42 atoms in the cell that was calculated:
P-1; a 6.370, b 11.008, c 17.216, α 85.1, β 82.8, γ 89.9
In 2i 0.358 0.559 0.173
In 2i 0.858 0.394 0.172
In 2i 0.646 0.107 0.828
In 2i 0.146 0.940 0.827
Te 2i 0.472 0.181 0.515
Cl 2i 0.150 0.392 0.257
Cl 2i 0.652 0.539 0.257
Cl 2i 0.853 0.964 0.743
Cl 2i 0.647 0.892 0.257
Cl 2i 0.817 0.285 0.742
Cl 2i 0.676 0.350 0.460
Cl 2i 0.792 0.698 0.421
Cl 2i 0.716 0.822 0.589
Cl 2i 0.470 0.262 0.912
Cl 2i 0.968 0.763 0.912
Cl 2i 0.057 0.913 0.089
Cl 2i 0.558 0.063 0.089
Cl 2i 0.683 0.217 0.256
Cl 2i 0.061 0.563 0.089
Cl 2i 0.561 0.414 0.089
Cl 2i 0.252 0.962 0.564
In has 6 Cl at 2.49–2.51 Å; Te has 4 Cl at 2.28–2.68 Å.
Volume 28.41 Å³/atom. Energy +1.7 meV/atom.
By those neighbours, the In polyhedra share edges with one another and form sheets; no two Te share an anion. All the bonds between cations and anions together form isolated groups and sheets.

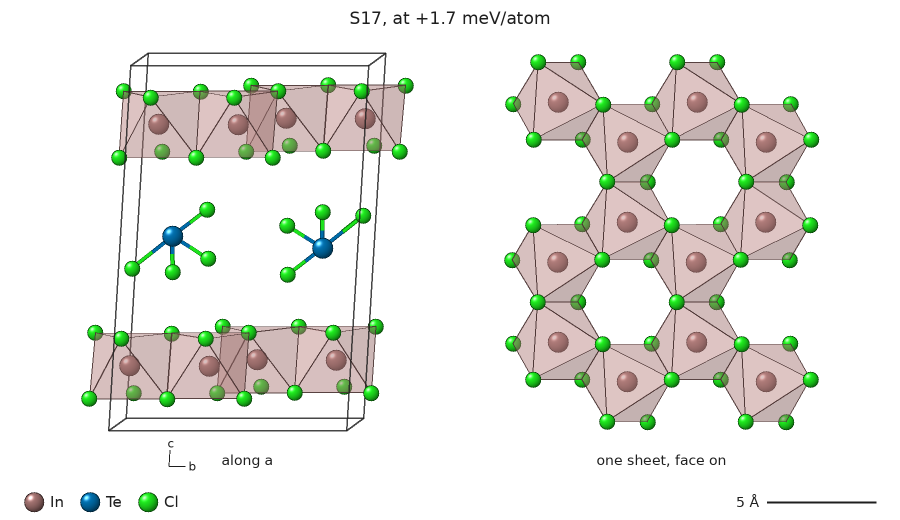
S17, at +1.7 meV/atom, seen along a (left) and as one sheet, face on (right), with its conventional cell outlined. Polyhedra are drawn round In.

S18, with 42 atoms in the cell that was calculated:
P1; a 6.363, b 11.011, c 17.613, α 100.8, β 100.1, γ 90.1
In 0.492 0.791 0.504
In 0.991 0.958 0.503
In 0.829 0.854 0.159
In 0.329 0.021 0.158
In 0.995 0.292 0.504
In 0.495 0.458 0.503
In 0.825 0.520 0.158
In 0.326 0.355 0.159
Te 0.395 0.728 0.846
Te 0.424 0.085 0.816
Cl 0.354 0.973 0.588
Cl 0.700 0.100 0.920
Cl 0.930 0.662 0.074
Cl 0.433 0.164 0.076
Cl 0.359 0.327 0.588
Cl 0.858 0.474 0.588
Cl 0.461 0.485 0.074
Cl 0.962 0.339 0.074
Cl 0.553 0.550 0.790
Cl 0.634 0.197 0.752
Cl 0.855 0.829 0.588
Cl 0.216 0.955 0.895
Cl 0.720 0.712 0.242
Cl 0.218 0.212 0.242
Cl 0.101 0.100 0.420
Cl 0.625 0.925 0.420
Cl 0.388 0.648 0.586
Cl 0.890 0.151 0.588
Cl 0.129 0.423 0.419
Cl 0.602 0.600 0.419
Cl 0.195 0.888 0.242
Cl 0.693 0.037 0.242
Cl 0.966 0.983 0.074
Cl 0.467 0.839 0.074
Cl 0.127 0.775 0.420
Cl 0.631 0.275 0.420
Cl 0.691 0.389 0.243
Cl 0.190 0.538 0.242
Cl 0.265 0.263 0.872
Cl 0.119 0.714 0.742
Cl 0.603 0.858 0.766
Cl 0.185 0.617 0.910
In has 6 Cl at 2.49–2.52 Å; Te has 4 Cl at 2.28–2.68 Å.
Volume 28.39 Å³/atom. Energy +1.7 meV/atom.
By those neighbours, the In polyhedra share edges with one another and form sheets; no two Te share an anion. All the bonds between cations and anions together form isolated groups and sheets.

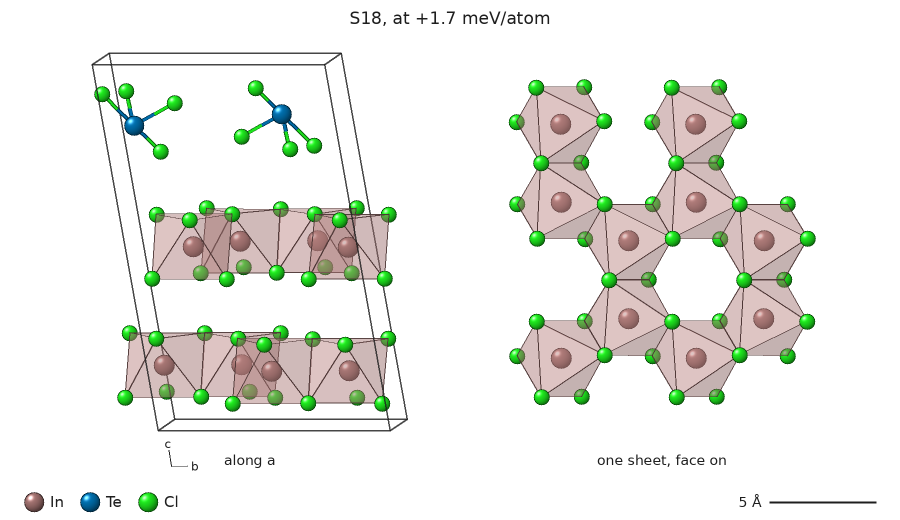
S18, at +1.7 meV/atom, seen along a (left) and as one sheet, face on (right), with its conventional cell outlined. Polyhedra are drawn round In.

S19, with 42 atoms in the cell that was calculated:
P1; a 6.356, b 11.021, c 17.306, α 82.4, β 82.8, γ 89.8
In 0.991 0.742 0.505
In 0.491 0.910 0.504
In 0.711 0.509 0.851
In 0.210 0.675 0.851
In 0.496 0.243 0.505
In 0.996 0.409 0.503
In 0.713 0.176 0.848
In 0.212 0.009 0.849
Te 0.373 0.775 0.193
Te 0.341 0.148 0.161
Cl 0.342 0.771 0.420
Cl 0.842 0.914 0.420
Cl 0.538 0.323 0.934
Cl 0.503 0.646 0.935
Cl 0.347 0.416 0.420
Cl 0.847 0.270 0.420
Cl 0.004 0.147 0.933
Cl 0.509 0.004 0.932
Cl 0.195 0.625 0.141
Cl 0.115 0.291 0.099
Cl 0.084 0.107 0.266
Cl 0.567 0.978 0.238
Cl 0.891 0.361 0.766
Cl 0.390 0.858 0.767
Cl 0.638 0.734 0.588
Cl 0.114 0.558 0.588
Cl 0.878 0.593 0.419
Cl 0.376 0.094 0.421
Cl 0.615 0.058 0.588
Cl 0.143 0.236 0.589
Cl 0.415 0.535 0.767
Cl 0.914 0.684 0.767
Cl 0.037 0.825 0.934
Cl 0.005 0.502 0.935
Cl 0.643 0.384 0.587
Cl 0.138 0.883 0.588
Cl 0.919 0.036 0.764
Cl 0.414 0.185 0.765
Cl 0.507 0.298 0.217
Cl 0.589 0.630 0.258
Cl 0.155 0.945 0.112
Cl 0.632 0.805 0.088
In has 6 Cl at 2.49–2.52 Å; Te has 4 Cl at 2.28–2.67 Å.
Volume 28.38 Å³/atom. Energy +2.0 meV/atom.
By those neighbours, the In polyhedra share edges with one another and form sheets; no two Te share an anion. All the bonds between cations and anions together form isolated groups and sheets.

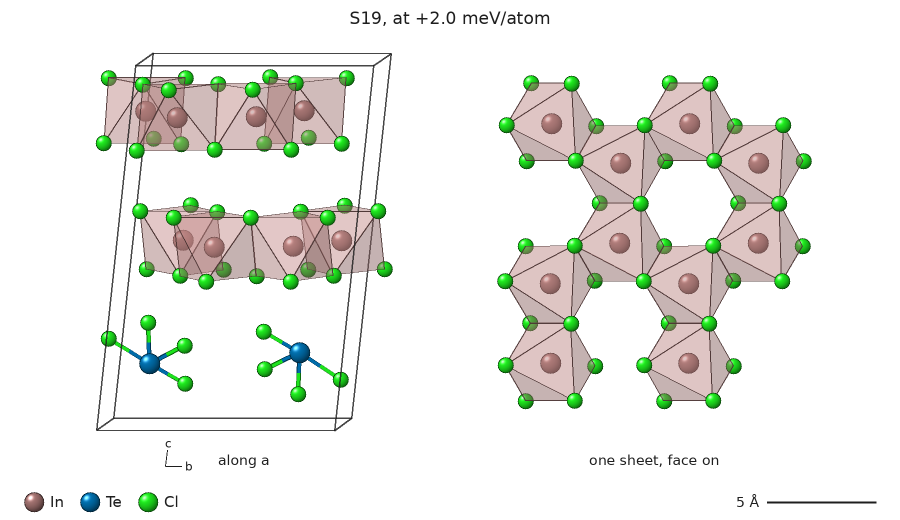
S19, at +2.0 meV/atom, seen along a (left) and as one sheet, face on (right), with its conventional cell outlined. Polyhedra are drawn round In.

S20, with 42 atoms in the cell that was calculated:
P1; a 6.351, b 11.016, c 17.313, α 95.3, β 97.1, γ 90.1
In 0.696 0.575 0.497
In 0.195 0.407 0.499
In 0.411 0.024 0.155
In 0.910 0.858 0.155
In 0.197 0.074 0.500
In 0.697 0.908 0.501
In 0.408 0.357 0.158
In 0.906 0.525 0.156
Te 0.510 0.633 0.812
Te 0.020 0.299 0.843
Cl 0.403 0.576 0.583
Cl 0.897 0.429 0.580
Cl 0.235 0.179 0.072
Cl 0.735 0.680 0.072
Cl 0.494 0.053 0.417
Cl 0.903 0.076 0.584
Cl 0.701 0.355 0.074
Cl 0.201 0.499 0.071
Cl 0.742 0.794 0.863
Cl 0.217 0.138 0.792
Cl 0.825 0.165 0.905
Cl 0.778 0.488 0.898
Cl 0.583 0.203 0.241
Cl 0.086 0.703 0.239
Cl 0.520 0.730 0.415
Cl 0.994 0.903 0.417
Cl 0.402 0.930 0.585
Cl 0.370 0.253 0.583
Cl 0.995 0.554 0.416
Cl 0.491 0.405 0.415
Cl 0.113 0.027 0.238
Cl 0.613 0.879 0.239
Cl 0.204 0.856 0.071
Cl 0.705 0.003 0.071
Cl 0.022 0.228 0.415
Cl 0.869 0.752 0.584
Cl 0.610 0.529 0.239
Cl 0.109 0.379 0.239
Cl 0.766 0.287 0.737
Cl 0.231 0.444 0.757
Cl 0.273 0.768 0.750
Cl 0.329 0.644 0.918
In has 6 Cl at 2.49–2.52 Å; Te has 4 Cl at 2.28–2.73 Å (uncounted ones from 2.76).
Volume 28.50 Å³/atom. Energy +2.0 meV/atom.
By those neighbours, the In polyhedra share edges with one another and form sheets; no two Te share an anion. All the bonds between cations and anions together form isolated groups and sheets.

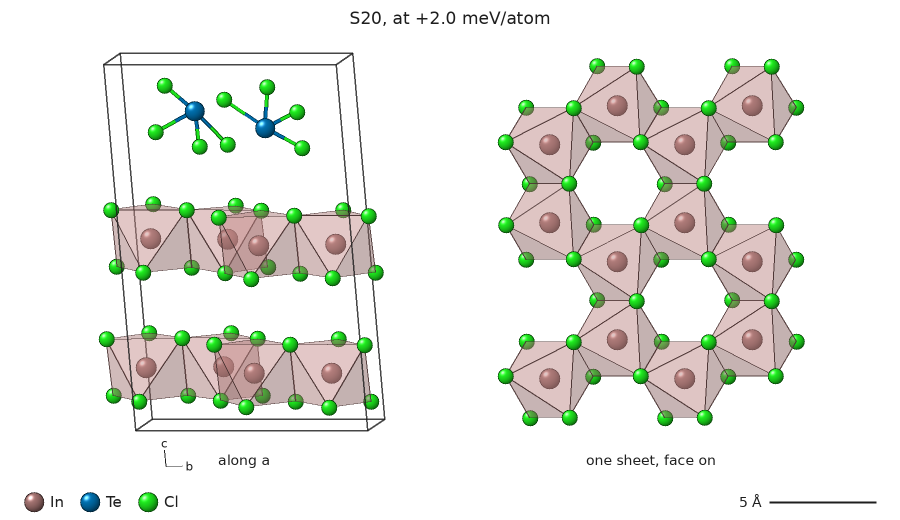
S20, at +2.0 meV/atom, seen along a (left) and as one sheet, face on (right), with its conventional cell outlined. Polyhedra are drawn round In.

S21, with 42 atoms in the cell that was calculated:
P1; a 6.336, b 11.034, c 17.148, α 89.3, β 86.5, γ 89.9
In 0.750 0.922 0.506
In 0.251 0.754 0.508
In 0.857 0.080 0.848
In 0.356 0.912 0.849
In 0.251 0.422 0.505
In 0.752 0.255 0.505
In 0.857 0.412 0.851
In 0.357 0.578 0.851
Te 0.011 0.748 0.193
Te 0.516 0.086 0.163
Cl 0.943 0.767 0.422
Cl 0.437 0.913 0.425
Cl 0.988 0.243 0.934
Cl 0.489 0.744 0.934
Cl 0.942 0.413 0.421
Cl 0.443 0.268 0.421
Cl 0.520 0.422 0.935
Cl 0.020 0.566 0.935
Cl 0.723 0.239 0.213
Cl 0.310 0.231 0.100
Cl 0.265 0.906 0.108
Cl 0.786 0.603 0.256
Cl 0.695 0.571 0.767
Cl 0.219 0.746 0.767
Cl 0.063 0.263 0.589
Cl 0.561 0.411 0.589
Cl 0.911 0.090 0.422
Cl 0.410 0.591 0.422
Cl 0.059 0.910 0.591
Cl 0.564 0.762 0.590
Cl 0.196 0.421 0.768
Cl 0.197 0.072 0.765
Cl 0.017 0.922 0.931
Cl 0.718 0.248 0.767
Cl 0.087 0.586 0.589
Cl 0.588 0.088 0.589
Cl 0.520 0.067 0.933
Cl 0.694 0.922 0.766
Cl 0.280 0.081 0.269
Cl 0.742 0.928 0.248
Cl 0.235 0.596 0.142
Cl 0.810 0.754 0.087
In has 6 Cl at 2.49–2.52 Å; Te has 4 Cl at 2.28–2.73 Å (uncounted ones from 2.76).
Volume 28.49 Å³/atom. Energy +2.0 meV/atom.

S22, with 42 atoms in the cell that was calculated:
P1; a 6.345, b 11.016, c 17.732, α 78.7, β 80.0, γ 89.9
In 0.441 0.227 0.489
In 0.943 0.059 0.487
In 0.107 0.167 0.148
In 0.607 0.000 0.146
In 0.941 0.726 0.490
In 0.442 0.560 0.489
In 0.111 0.501 0.145
In 0.610 0.667 0.145
Te 0.983 0.278 0.832
Te 0.496 0.949 0.802
Cl 0.579 0.044 0.572
Cl 0.076 0.191 0.570
Cl 0.003 0.359 0.062
Cl 0.503 0.859 0.063
Cl 0.577 0.689 0.574
Cl 0.079 0.544 0.574
Cl 0.474 0.537 0.061
Cl 0.973 0.683 0.061
Cl 0.266 0.149 0.746
Cl 0.227 0.922 0.908
Cl 0.696 0.079 0.887
Cl 0.682 0.778 0.854
Cl 0.217 0.308 0.230
Cl 0.720 0.808 0.228
Cl 0.832 0.918 0.406
Cl 0.310 0.094 0.405
Cl 0.547 0.366 0.573
Cl 0.046 0.868 0.573
Cl 0.808 0.595 0.406
Cl 0.334 0.420 0.406
Cl 0.741 0.131 0.230
Cl 0.242 0.982 0.230
Cl 0.971 0.040 0.062
Cl 0.469 0.183 0.063
Cl 0.805 0.243 0.404
Cl 0.306 0.744 0.406
Cl 0.244 0.632 0.229
Cl 0.746 0.483 0.228
Cl 0.309 0.826 0.740
Cl 0.735 0.401 0.895
Cl 0.816 0.307 0.726
Cl 0.220 0.448 0.782
In has 6 Cl at 2.49–2.52 Å; Te has 4 Cl at 2.28–2.73 Å (uncounted ones from 2.76).
Volume 28.48 Å³/atom. Energy +2.0 meV/atom.

S23, with 42 atoms in the cell that was calculated:
P1; a 6.359, b 11.020, c 17.034, α 91.2, β 93.0, γ 90.1
In 0.758 0.729 0.495
In 0.258 0.895 0.497
In 0.876 0.882 0.152
In 0.376 0.048 0.154
In 0.259 0.229 0.498
In 0.760 0.395 0.498
In 0.875 0.548 0.151
In 0.374 0.382 0.151
Te 0.542 0.703 0.807
Te 0.591 0.072 0.841
Cl 0.594 0.885 0.580
Cl 0.092 0.742 0.581
Cl 0.008 0.712 0.067
Cl 0.508 0.211 0.068
Cl 0.594 0.243 0.582
Cl 0.094 0.388 0.583
Cl 0.540 0.534 0.067
Cl 0.040 0.389 0.066
Cl 0.742 0.543 0.859
Cl 0.844 0.205 0.904
Cl 0.795 0.057 0.736
Cl 0.329 0.918 0.763
Cl 0.736 0.717 0.234
Cl 0.237 0.218 0.236
Cl 0.397 0.060 0.414
Cl 0.923 0.885 0.413
Cl 0.626 0.566 0.581
Cl 0.126 0.065 0.582
Cl 0.423 0.385 0.414
Cl 0.897 0.559 0.413
Cl 0.712 0.041 0.237
Cl 0.211 0.892 0.236
Cl 0.042 0.035 0.068
Cl 0.540 0.892 0.068
Cl 0.422 0.736 0.412
Cl 0.924 0.236 0.413
Cl 0.711 0.392 0.235
Cl 0.210 0.541 0.236
Cl 0.390 0.232 0.791
Cl 0.289 0.571 0.745
Cl 0.805 0.858 0.886
Cl 0.338 0.719 0.913
In has 6 Cl at 2.50–2.52 Å; Te has 4 Cl at 2.28–2.67 Å.
Volume 28.37 Å³/atom. Energy +2.0 meV/atom.

S24, with 42 atoms in the cell that was calculated:
P1; a 6.355, b 11.017, c 17.291, α 91.3, β 100.2, γ 90.2
In 0.510 0.732 0.494
In 0.011 0.899 0.496
In 0.846 0.887 0.151
In 0.347 0.054 0.153
In 0.012 0.233 0.497
In 0.512 0.399 0.497
In 0.846 0.553 0.150
In 0.345 0.387 0.150
Te 0.400 0.708 0.807
Te 0.459 0.077 0.840
Cl 0.375 0.889 0.579
Cl 0.873 0.746 0.580
Cl 0.950 0.718 0.066
Cl 0.449 0.217 0.067
Cl 0.375 0.247 0.582
Cl 0.875 0.392 0.582
Cl 0.482 0.539 0.066
Cl 0.982 0.394 0.066
Cl 0.619 0.549 0.859
Cl 0.732 0.211 0.904
Cl 0.628 0.062 0.735
Cl 0.171 0.922 0.762
Cl 0.736 0.723 0.234
Cl 0.237 0.224 0.235
Cl 0.121 0.063 0.413
Cl 0.647 0.887 0.411
Cl 0.407 0.570 0.581
Cl 0.906 0.068 0.581
Cl 0.147 0.387 0.413
Cl 0.620 0.562 0.412
Cl 0.210 0.899 0.236
Cl 0.712 0.048 0.236
Cl 0.984 0.040 0.067
Cl 0.482 0.897 0.068
Cl 0.145 0.738 0.412
Cl 0.647 0.238 0.413
Cl 0.710 0.399 0.234
Cl 0.210 0.548 0.234
Cl 0.240 0.236 0.789
Cl 0.126 0.575 0.744
Cl 0.689 0.864 0.885
Cl 0.231 0.724 0.912
In has 6 Cl at 2.50–2.52 Å; Te has 4 Cl at 2.28–2.67 Å.
Volume 28.36 Å³/atom. Energy +2.1 meV/atom.

The lowest state's formation energy from the elements is -1.067 eV per atom. It lies at +16.3 meV/atom against the lowest mixture of the competing phases that were tried. At 0 K in this potential, In4TeCl16 is unstable against decomposition into TeCl4 and InCl3. In this potential, at 100, 200, 300 and 450 K In4TeCl16 is unstable, and would split into InCl3 and TeCl4; at 600 K it is unstable, and would split into InCl3 and TeCl4 gas; at 750 K it is unstable, and would split into In2Cl6 gas and TeCl4 gas; at 900 K it is unstable, and would split into InCl3 gas and TeCl4 gas.
